# Vibrations at the zone centre, in DFT: ThMn3Re2, polymorph F1 (part 3 of 3)

Calculated with our DFT code (r²SCAN+rVV10), except where a learned potential is named.

ThMn3Re2 is treated as an alloy, with no charges.

## Displaced cells and force constants

```
Re9 moved by 0.00386 0.00000 -0.01450; energy -280237.624722
Mn1 0.00133 -0.00023 -0.00037
Mn2 -0.00182 0.00024 0.00086
Mn3 -0.00474 0.00350 -0.00107
Mn4 0.00253 0.00061 0.00248
Mn5 0.01573 0.00000 -0.02245
Mn6 -0.00461 -0.00393 -0.00191
Mn7 0.00465 0.00011 -0.00063
Mn8 -0.00930 -0.00106 -0.01588
Mn9 0.00662 0.00004 0.00084
Mn10 -0.00967 0.00151 -0.01548
Mn11 -0.00176 -0.00442 -0.00353
Mn12 0.02108 -0.00003 -0.00233
Mn13 -0.00785 0.00002 -0.01629
Mn14 -0.00140 0.00397 -0.00397
Mn15 -0.00141 -0.00011 -0.00132
Mn16 0.00911 0.00361 -0.01124
Mn17 -0.00510 -0.00060 0.00133
Mn18 0.00900 -0.00319 -0.01040
Re1 -0.00253 -0.00043 -0.00329
Re2 -0.00116 0.00023 0.00085
Re3 -0.00007 -0.00005 -0.00199
Re4 0.00011 0.00008 -0.00015
Re5 0.00544 -0.00023 -0.01550
Re6 0.00027 0.00026 -0.00384
Re7 0.00123 -0.00009 0.00013
Re8 -0.00456 -0.00026 -0.00533
Re9 -0.02532 0.00044 0.13665
Re10 -0.00118 0.00005 0.00052
Re11 0.00593 -0.00048 -0.00437
Re12 0.00058 0.00044 -0.00333
Th1 0.00041 0.00042 -0.00005
Th2 -0.00065 -0.00039 0.00051
Th3 0.00016 0.00039 0.00000
Th4 -0.00020 -0.00020 0.00005
Th5 -0.00037 -0.00042 -0.00022
Th6 -0.00049 0.00020 0.00073

Th1 moved by 0.01483 -0.00226 0.00000; energy -280237.624848
Mn1 0.00488 -0.00043 0.00593
Mn2 -0.00009 0.00033 0.00058
Mn3 -0.00135 -0.00219 0.00213
Mn4 -0.00155 0.00046 0.00138
Mn5 -0.00016 -0.00014 0.00004
Mn6 -0.00143 0.00154 0.00092
Mn7 0.00567 -0.00086 0.00533
Mn8 0.00050 0.00102 0.00078
Mn9 -0.00027 0.00016 -0.00175
Mn10 0.00003 -0.00052 0.00133
Mn11 -0.00035 -0.00110 -0.00027
Mn12 -0.00078 0.00001 0.00084
Mn13 0.00035 0.00004 -0.00072
Mn14 0.00020 0.00061 -0.00061
Mn15 -0.00165 0.00004 0.00026
Mn16 0.00237 0.00246 -0.00154
Mn17 0.00095 -0.00055 -0.00141
Mn18 0.00185 -0.00204 -0.00060
Re1 0.01048 -0.00129 0.00670
Re2 0.00088 0.00016 0.00023
Re3 0.01167 0.00083 0.00094
Re4 0.01749 -0.00385 0.00095
Re5 -0.00085 -0.00025 -0.00061
Re6 -0.00157 0.00033 -0.00289
Re7 -0.00134 -0.00139 -0.00917
Re8 0.00112 -0.00042 -0.00057
Re9 -0.00034 0.00049 0.00101
Re10 -0.00220 0.00023 0.00512
Re11 -0.00110 -0.00044 -0.00149
Re12 0.00203 0.00067 0.00106
Th1 -0.10260 0.01309 0.00393
Th2 0.01927 0.00056 -0.01701
Th3 -0.00187 -0.00047 -0.00535
Th4 0.02343 -0.00023 0.01194
Th5 -0.00106 -0.00154 0.00985
Th6 0.01734 -0.00535 -0.01727

Th1 moved by -0.01483 0.00226 0.00000; energy -280237.624782
Mn1 -0.00280 -0.00005 -0.00765
Mn2 -0.00210 0.00016 0.00113
Mn3 0.00062 -0.00379 -0.00008
Mn4 0.00168 0.00076 0.00086
Mn5 0.00020 0.00013 0.00002
Mn6 0.00096 0.00360 -0.00053
Mn7 -0.00493 0.00104 -0.00389
Mn8 -0.00038 0.00110 -0.00183
Mn9 -0.00175 -0.00007 -0.00135
Mn10 -0.00062 -0.00071 -0.00148
Mn11 0.00024 -0.00094 0.00136
Mn12 0.00297 -0.00007 0.00232
Mn13 -0.00032 -0.00005 0.00074
Mn14 0.00041 0.00053 0.00080
Mn15 0.00109 -0.00030 -0.00161
Mn16 -0.00163 0.00347 -0.00055
Mn17 -0.00116 -0.00066 -0.00087
Mn18 -0.00137 -0.00302 0.00020
Re1 -0.01018 0.00046 -0.00612
Re2 -0.00016 0.00031 0.00096
Re3 -0.00978 -0.00093 -0.00295
Re4 -0.01924 0.00429 0.00003
Re5 0.00008 -0.00023 -0.00052
Re6 0.00228 0.00016 0.00044
Re7 0.00219 0.00125 0.00822
Re8 -0.00196 -0.00011 0.00311
Re9 -0.00043 0.00045 0.00096
Re10 0.00040 -0.00018 -0.00333
Re11 0.00200 -0.00048 -0.00054
Re12 -0.00133 0.00012 -0.00159
Th1 0.10347 -0.01225 -0.00465
Th2 -0.01988 -0.00136 0.01682
Th3 0.00207 0.00127 0.00608
Th4 -0.02511 -0.00022 -0.01282
Th5 0.00025 0.00072 -0.00967
Th6 -0.01580 0.00564 0.01798

Th1 moved by -0.00386 0.00000 0.01450; energy -280237.624807
Mn1 0.00763 -0.00025 0.01207
Mn2 -0.00277 0.00024 -0.00057
Mn3 -0.00014 -0.00365 0.00023
Mn4 0.00007 0.00061 0.00033
Mn5 0.00026 0.00001 0.00010
Mn6 -0.00004 0.00320 -0.00059
Mn7 0.00254 0.00013 0.00312
Mn8 -0.00089 0.00182 -0.00061
Mn9 -0.00194 0.00003 -0.00165
Mn10 -0.00126 -0.00138 -0.00015
Mn11 -0.00001 -0.00106 0.00083
Mn12 0.00203 -0.00003 0.00154
Mn13 -0.00043 0.00001 -0.00006
Mn14 0.00035 0.00061 0.00036
Mn15 0.00014 -0.00012 0.00040
Mn16 0.00041 0.00292 -0.00053
Mn17 0.00089 -0.00060 0.00021
Mn18 0.00030 -0.00250 0.00029
Re1 -0.00181 -0.00040 0.00258
Re2 0.00092 0.00025 -0.00046
Re3 -0.00369 -0.00003 0.00086
Re4 -0.01211 0.00007 0.00938
Re5 -0.00024 -0.00024 -0.00109
Re6 0.00241 0.00026 -0.00016
Re7 0.01259 -0.00008 0.02135
Re8 0.00101 -0.00024 0.00293
Re9 -0.00134 0.00046 0.00052
Re10 -0.00620 0.00002 -0.00700
Re11 0.00139 -0.00047 -0.00023
Re12 0.00208 0.00040 0.00126
Th1 0.03146 0.00042 -0.08478
Th2 -0.01655 -0.00036 0.01267
Th3 -0.00354 0.00037 0.01103
Th4 0.00141 -0.00021 -0.00362
Th5 0.00909 -0.00043 0.01206
Th6 -0.02404 0.00022 0.00739

Th1 moved by 0.00386 0.00000 -0.01450; energy -280237.625024
Mn1 -0.00520 -0.00023 -0.01356
Mn2 0.00062 0.00024 0.00226
Mn3 -0.00060 -0.00230 0.00184
Mn4 0.00012 0.00061 0.00193
Mn5 -0.00022 -0.00001 -0.00012
Mn6 -0.00046 0.00189 0.00098
Mn7 -0.00188 0.00012 -0.00172
Mn8 0.00096 0.00027 -0.00049
Mn9 -0.00020 0.00004 -0.00144
Mn10 0.00059 0.00018 -0.00004
Mn11 -0.00012 -0.00098 0.00026
Mn12 0.00011 -0.00003 0.00155
Mn13 0.00043 -0.00001 0.00006
Mn14 0.00025 0.00054 -0.00017
Mn15 -0.00067 -0.00013 -0.00178
Mn16 0.00028 0.00301 -0.00153
Mn17 -0.00104 -0.00061 -0.00248
Mn18 0.00014 -0.00258 -0.00068
Re1 0.00112 -0.00040 -0.00205
Re2 -0.00012 0.00023 0.00160
Re3 0.00557 -0.00005 -0.00279
Re4 0.01106 0.00008 -0.00847
Re5 -0.00059 -0.00024 -0.00003
Re6 -0.00153 0.00024 -0.00233
Re7 -0.01192 -0.00007 -0.02383
Re8 -0.00174 -0.00026 -0.00032
Re9 0.00055 0.00048 0.00148
Re10 0.00474 0.00005 0.00882
Re11 -0.00060 -0.00046 -0.00178
Re12 -0.00136 0.00040 -0.00183
Th1 -0.03048 0.00043 0.08531
Th2 0.01583 -0.00039 -0.01319
Th3 0.00362 0.00038 -0.01016
Th4 -0.00269 -0.00023 0.00283
Th5 -0.01035 -0.00042 -0.01174
Th6 0.02577 0.00021 -0.00637

Th2 moved by 0.01483 -0.00226 0.00000; energy -280237.624772
Mn1 -0.00258 -0.00025 -0.00152
Mn2 0.01925 -0.00279 -0.00561
Mn3 -0.00089 0.00047 0.00396
Mn4 0.00082 0.00059 -0.00064
Mn5 0.00012 -0.00006 -0.00074
Mn6 -0.00095 -0.00067 0.00312
Mn7 0.00100 0.00023 -0.00081
Mn8 -0.00011 0.00176 -0.00048
Mn9 -0.00153 0.00012 -0.00074
Mn10 -0.00037 -0.00132 -0.00015
Mn11 -0.00148 -0.00162 0.00002
Mn12 0.00315 -0.00013 0.00062
Mn13 -0.00020 0.00006 0.00053
Mn14 -0.00116 0.00121 -0.00025
Mn15 0.01985 -0.00017 -0.01314
Mn16 -0.00075 0.00338 -0.00127
Mn17 0.00083 -0.00062 -0.00152
Mn18 -0.00086 -0.00299 -0.00045
Re1 -0.00269 -0.00036 -0.00136
Re2 0.00142 0.00010 -0.00048
Re3 0.00983 -0.00266 0.01233
Re4 0.01011 -0.00216 -0.01251
Re5 0.00131 -0.00024 0.00009
Re6 0.02690 -0.00016 0.00578
Re7 -0.00066 -0.00089 0.00898
Re8 -0.00378 -0.00022 0.00048
Re9 0.00042 0.00040 0.00168
Re10 0.00258 0.00034 0.00150
Re11 0.00277 -0.00044 -0.00031
Re12 -0.00191 0.00057 0.00377
Th1 0.02015 0.00138 -0.01177
Th2 -0.12202 0.01107 -0.00910
Th3 0.02835 -0.00236 0.01328
Th4 -0.00653 -0.00071 0.00865
Th5 -0.00245 -0.00125 -0.00391
Th6 0.00203 0.00039 0.00196

Th2 moved by -0.01483 0.00226 0.00000; energy -280237.624566
Mn1 0.00466 -0.00023 -0.00012
Mn2 -0.02169 0.00348 0.00745
Mn3 0.00012 -0.00652 -0.00195
Mn4 -0.00075 0.00062 0.00288
Mn5 -0.00010 0.00006 0.00078
Mn6 0.00043 0.00587 -0.00278
Mn7 -0.00042 0.00002 0.00217
Mn8 0.00023 0.00031 -0.00063
Mn9 -0.00062 -0.00005 -0.00237
Mn10 -0.00024 0.00013 -0.00006
Mn11 0.00137 -0.00038 0.00115
Mn12 -0.00096 0.00006 0.00244
Mn13 0.00021 -0.00006 -0.00057
Mn14 0.00177 -0.00011 0.00052
Mn15 -0.02089 -0.00013 0.01219
Mn16 0.00154 0.00256 -0.00078
Mn17 -0.00099 -0.00060 -0.00075
Mn18 0.00140 -0.00209 0.00009
Re1 0.00202 -0.00043 0.00205
Re2 -0.00070 0.00038 0.00157
Re3 -0.00794 0.00269 -0.01427
Re4 -0.01084 0.00215 0.01281
Re5 -0.00216 -0.00024 -0.00119
Re6 -0.02712 0.00058 -0.00914
Re7 0.00137 0.00078 -0.00977
Re8 0.00311 -0.00028 0.00210
Re9 -0.00129 0.00053 0.00030
Re10 -0.00463 -0.00026 0.00029
Re11 -0.00189 -0.00048 -0.00159
Re12 0.00266 0.00022 -0.00445
Th1 -0.01899 -0.00050 0.01095
Th2 0.12321 -0.01186 0.00954
Th3 -0.02795 0.00302 -0.01277
Th4 0.00529 0.00028 -0.00947
Th5 0.00148 0.00042 0.00446
Th6 -0.00070 0.00005 -0.00108

Th2 moved by -0.00386 0.00000 0.01450; energy -280237.624815
Mn1 0.00144 -0.00024 -0.00096
Mn2 -0.00726 0.00024 0.00227
Mn3 0.00003 -0.00296 0.00071
Mn4 0.00049 0.00060 0.00098
Mn5 -0.00040 0.00001 -0.00027
Mn6 0.00015 0.00252 -0.00012
Mn7 0.00069 0.00012 0.00107
Mn8 0.00015 0.00095 -0.00047
Mn9 -0.00225 0.00004 -0.00142
Mn10 -0.00022 -0.00049 -0.00003
Mn11 0.00116 -0.00149 0.00098
Mn12 0.00000 -0.00003 0.00036
Mn13 0.00018 0.00000 0.00016
Mn14 0.00153 0.00104 0.00053
Mn15 -0.02180 -0.00013 0.00435
Mn16 0.00084 0.00256 -0.00128
Mn17 -0.00158 -0.00061 -0.00094
Mn18 0.00070 -0.00213 -0.00044
Re1 0.00124 -0.00040 0.00112
Re2 -0.00133 0.00024 -0.00011
Re3 0.02347 -0.00003 0.01231
Re4 -0.02004 0.00007 0.01745
Re5 -0.00024 -0.00026 -0.00002
Re6 0.00107 0.00024 0.00386
Re7 0.00756 -0.00008 0.00781
Re8 -0.00073 -0.00025 0.00167
Re9 -0.00022 0.00049 0.00018
Re10 0.00614 0.00004 0.00268
Re11 0.00205 -0.00045 -0.00034
Re12 -0.00113 0.00041 -0.00222
Th1 -0.02093 0.00043 0.01124
Th2 0.02235 -0.00038 -0.09813
Th3 0.00548 0.00038 -0.00220
Th4 0.00631 -0.00022 0.02697
Th5 -0.00568 -0.00042 0.01068
Th6 0.00080 0.00021 0.00156

Th2 moved by 0.00386 0.00000 -0.01450; energy -280237.624850
Mn1 0.00076 -0.00024 -0.00069
Mn2 0.00522 0.00024 -0.00065
Mn3 -0.00075 -0.00305 0.00136
Mn4 -0.00022 0.00062 0.00127
Mn5 0.00040 -0.00001 0.00027
Mn6 -0.00062 0.00263 0.00051
Mn7 -0.00013 0.00013 0.00032
Mn8 -0.00001 0.00116 -0.00064
Mn9 0.00010 0.00003 -0.00168
Mn10 -0.00037 -0.00072 -0.00018
Mn11 -0.00126 -0.00059 0.00011
Mn12 0.00218 -0.00004 0.00271
Mn13 -0.00018 0.00000 -0.00017
Mn14 -0.00090 0.00016 -0.00034
Mn15 0.02079 -0.00012 -0.00562
Mn16 -0.00007 0.00337 -0.00076
Mn17 0.00134 -0.00060 -0.00132
Mn18 -0.00018 -0.00294 0.00007
Re1 -0.00196 -0.00040 -0.00052
Re2 0.00213 0.00024 0.00127
Re3 -0.02223 -0.00005 -0.01448
Re4 0.02000 0.00008 -0.01708
Re5 -0.00055 -0.00023 -0.00108
Re6 -0.00035 0.00026 -0.00639
Re7 -0.00649 -0.00007 -0.00861
Re8 -0.00003 -0.00025 0.00089
Re9 -0.00060 0.00045 0.00185
Re10 -0.00792 0.00004 -0.00079
Re11 -0.00108 -0.00048 -0.00165
Re12 0.00183 0.00039 0.00149
Th1 0.02231 0.00042 -0.01173
Th2 -0.02319 -0.00037 0.09872
Th3 -0.00533 0.00037 0.00241
Th4 -0.00773 -0.00021 -0.02850
Th5 0.00447 -0.00043 -0.00971
Th6 0.00062 0.00022 -0.00067

Th4 moved by 0.01483 -0.00226 0.00000; energy -280237.624847
Mn1 0.00070 -0.00026 -0.00108
Mn2 -0.00108 0.00048 -0.00133
Mn3 0.01747 0.00433 0.00249
Mn4 0.00054 0.00088 0.00038
Mn5 0.00006 0.00004 0.00068
Mn6 0.02046 -0.00553 0.00175
Mn7 0.00138 0.00011 0.00079
Mn8 0.00019 0.00127 -0.00049
Mn9 -0.00042 0.00004 -0.00146
Mn10 -0.00009 -0.00081 -0.00009
Mn11 0.00058 -0.00222 0.00145
Mn12 0.01583 -0.00006 0.01036
Mn13 0.00007 -0.00019 0.00088
Mn14 0.00056 0.00195 0.00090
Mn15 -0.00385 0.00044 0.00316
Mn16 0.00059 0.00302 -0.00113
Mn17 0.00059 -0.00061 -0.00130
Mn18 0.00033 -0.00259 -0.00032
Re1 -0.00335 -0.00048 -0.00001
Re2 0.00175 0.00034 0.00134
Re3 0.00390 -0.00742 -0.02019
Re4 0.00099 -0.00089 -0.00272
Re5 0.00198 -0.00047 0.00006
Re6 0.01656 0.00026 -0.01091
Re7 -0.00474 0.00006 0.00262
Re8 -0.00141 -0.00028 0.00187
Re9 -0.00285 0.00057 -0.00015
Re10 0.00131 -0.00007 0.00238
Re11 0.00002 -0.00058 0.00011
Re12 0.00456 -0.00273 0.00757
Th1 0.02493 0.00047 0.00840
Th2 -0.00604 -0.00088 0.00533
Th3 0.00153 0.00054 0.00066
Th4 -0.10781 0.01721 0.00788
Th5 0.01615 -0.00600 -0.02093
Th6 -0.00139 0.00010 0.00103

Th4 moved by -0.01483 0.00226 0.00000; energy -280237.624689
Mn1 0.00146 -0.00023 -0.00063
Mn2 -0.00109 0.00000 0.00297
Mn3 -0.01879 -0.01064 -0.00035
Mn4 -0.00032 0.00034 0.00179
Mn5 -0.00008 -0.00004 -0.00068
Mn6 -0.02171 0.01104 -0.00128
Mn7 -0.00082 0.00014 0.00055
Mn8 -0.00004 0.00081 -0.00063
Mn9 -0.00174 0.00003 -0.00163
Mn10 -0.00049 -0.00038 -0.00013
Mn11 -0.00076 0.00015 -0.00032
Mn12 -0.01413 -0.00003 -0.00776
Mn13 -0.00003 0.00018 -0.00089
Mn14 -0.00001 -0.00078 -0.00066
Mn15 0.00345 -0.00068 -0.00416
Mn16 0.00013 0.00294 -0.00094
Mn17 -0.00080 -0.00060 -0.00094
Mn18 0.00015 -0.00250 -0.00007
Re1 0.00260 -0.00031 0.00056
Re2 -0.00092 0.00014 -0.00022
Re3 -0.00180 0.00754 0.01855
Re4 -0.00158 0.00101 0.00405
Re5 -0.00278 0.00001 -0.00115
Re6 -0.01612 0.00021 0.00867
Re7 0.00548 -0.00025 -0.00363
Re8 0.00056 -0.00021 0.00070
Re9 0.00211 0.00037 0.00219
Re10 -0.00310 0.00014 -0.00046
Re11 0.00077 -0.00034 -0.00209
Re12 -0.00391 0.00368 -0.00821
Th1 -0.02361 0.00044 -0.00870
Th2 0.00578 0.00013 -0.00587
Th3 -0.00120 0.00021 -0.00025
Th4 0.10755 -0.01783 -0.00955
Th5 -0.01698 0.00498 0.02121
Th6 0.00279 0.00033 -0.00003

Th4 moved by -0.00386 0.00000 0.01450; energy -280237.624555
Mn1 0.00156 -0.00025 -0.00067
Mn2 -0.00157 0.00025 0.00364
Mn3 -0.00745 -0.00655 -0.00277
Mn4 -0.00166 0.00060 0.00361
Mn5 0.00055 -0.00001 0.00044
Mn6 -0.00731 0.00611 -0.00361
Mn7 -0.00060 0.00012 0.00078
Mn8 -0.00003 0.00081 -0.00068
Mn9 -0.00138 0.00005 -0.00150
Mn10 -0.00040 -0.00037 -0.00022
Mn11 -0.00062 0.00083 0.00176
Mn12 0.00906 -0.00004 0.00709
Mn13 -0.00024 0.00000 0.00046
Mn14 -0.00027 -0.00127 0.00131
Mn15 0.00474 -0.00012 0.03733
Mn16 0.00027 0.00356 -0.00094
Mn17 -0.00011 -0.00060 -0.00124
Mn18 0.00014 -0.00312 -0.00011
Re1 -0.00171 -0.00041 0.00056
Re2 0.00054 0.00024 0.00036
Re3 -0.02724 -0.00004 0.02289
Re4 0.01389 0.00010 0.01015
Re5 0.00078 -0.00023 -0.00046
Re6 -0.01622 0.00025 0.01530
Re7 0.00317 -0.00010 -0.00046
Re8 -0.00109 -0.00026 0.00023
Re9 0.00037 0.00047 0.00088
Re10 -0.00222 0.00005 -0.00050
Re11 -0.00275 -0.00048 -0.00234
Re12 0.00376 0.00040 0.00887
Th1 0.00620 0.00042 -0.00258
Th2 0.01033 -0.00038 0.02867
Th3 0.00126 0.00038 0.00155
Th4 0.03649 -0.00022 -0.13757
Th5 -0.02194 -0.00042 0.00813
Th6 0.00170 0.00022 0.00165

Th4 moved by 0.00386 0.00000 -0.01450; energy -280237.624493
Mn1 0.00060 -0.00024 -0.00097
Mn2 -0.00056 0.00024 -0.00201
Mn3 0.00672 0.00045 0.00485
Mn4 0.00191 0.00062 -0.00139
Mn5 -0.00058 0.00001 -0.00043
Mn6 0.00683 -0.00087 0.00400
Mn7 0.00115 0.00013 0.00059
Mn8 0.00017 0.00126 -0.00042
Mn9 -0.00074 0.00002 -0.00159
Mn10 -0.00019 -0.00080 0.00003
Mn11 0.00054 -0.00292 -0.00068
Mn12 -0.00705 -0.00003 -0.00404
Mn13 0.00025 0.00000 -0.00045
Mn14 0.00092 0.00246 -0.00114
Mn15 -0.00541 -0.00013 -0.03952
Mn16 0.00048 0.00239 -0.00114
Mn17 -0.00009 -0.00062 -0.00101
Mn18 0.00036 -0.00198 -0.00028
Re1 0.00103 -0.00039 0.00006
Re2 0.00027 0.00025 0.00076
Re3 0.02835 -0.00003 -0.02452
Re4 -0.01431 0.00005 -0.00870
Re5 -0.00163 -0.00025 -0.00062
Re6 0.01640 0.00025 -0.01715
Re7 -0.00233 -0.00005 -0.00058
Re8 0.00033 -0.00024 0.00231
Re9 -0.00122 0.00046 0.00113
Re10 0.00035 0.00003 0.00233
Re11 0.00344 -0.00046 0.00032
Re12 -0.00330 0.00039 -0.00961
Th1 -0.00538 0.00043 0.00188
Th2 -0.01048 -0.00037 -0.02860
Th3 -0.00100 0.00037 -0.00123
Th4 -0.03650 -0.00021 0.13592
Th5 0.02113 -0.00043 -0.00743
Th6 -0.00043 0.00021 -0.00069
```

The force constants are Φ(iα, jβ) = −ΔF(jβ)/Δu(iα), with the forces at rest taken off. In the first cell the force on Mn1 changes by -0.11965 eV/Å along its shift, so its spring that way is 0.11965/0.015 = 7.976 eV/Å² from this one sense. The two senses are averaged, and symmetry supplies the other atoms.

An exact Φ is symmetric, and each row sums to zero over the atoms, since moving the whole crystal costs nothing. The raw one is asymmetric by 0.002 eV/Å² in root mean square and 0.02 at most, and its sums miss zero by up to 0.0014. Both faults were taken out. That repair, weighted by the masses and applied to a mode's eigenvector, measures the mode's noise, which is taken as no less than the root-mean-square asymmetry divided by the mode's mean mass, weighted by the squared displacements. For the lowest mode its size is 1.26e-05 eV/Å²/amu, which is worth 521.47 × √1.26e-05 = 1.9 cm⁻¹. A mode whose frequency is under its own noise can't be told from zero.

Each site's own block of Φ gives the springs that hold it when all other atoms stand still, and the frequencies at which it would rattle alone:

| Site | Atoms | Principal springs (eV/Å²) | Lone frequencies (cm⁻¹) |
| --- | --- | --- | --- |
| Mn1 | 2 | 6.32 7.63 8.22 | 177 194 202 |
| Mn3 | 4 | 8.80 12.37 20.35 | 209 247 317 |
| Mn4 | 2 | 11.00 11.87 18.21 | 233 242 300 |
| Mn5 | 1 | 9.86 10.16 17.11 | 221 224 291 |
| Mn7 | 2 | 6.57 7.52 8.53 | 180 193 205 |
| Mn8 | 4 | 10.02 11.82 19.57 | 223 242 311 |
| Mn9 | 2 | 8.98 10.92 17.34 | 211 232 293 |
| Mn13 | 1 | 9.03 10.90 15.77 | 211 232 279 |
| Re1 | 2 | 7.93 11.34 11.35 | 108 129 129 |
| Re2 | 2 | 7.90 8.77 12.43 | 107 113 135 |
| Re3 | 2 | 7.98 8.97 13.42 | 108 114 140 |
| Re4 | 2 | 4.24 4.54 7.97 | 79 81 108 |
| Re6 | 2 | 8.03 10.28 12.35 | 108 123 134 |
| Re9 | 2 | 7.82 8.79 10.74 | 107 113 125 |
| Th1 | 2 | 5.61 5.72 7.02 | 81 82 91 |
| Th2 | 2 | 5.08 6.70 8.52 | 77 89 100 |
| Th4 | 2 | 7.10 7.76 9.44 | 91 95 105 |

## The modes

Where an element has no stable isotope, one isotope's mass is used: Th-232. Dividing Φ by the square roots of the two masses gives the dynamical matrix, whose eigenvalues are the squared frequencies. Three are the crystal's rigid translations, which leaves 105 optical modes. The matrix was first split by the point group's representations, so that each mode has a label however close two frequencies lie. By symmetry the optical modes are 32Ag + 19Bg, allowed in Raman spectra alone; 20Au + 34Bu, allowed in infrared spectra alone.

For the highest mode the eigenvalue is 0.6720 eV/Å²/amu, and 521.47 × √0.6720 = 427.5 cm⁻¹. The number of atoms that take part is the inverse of the sum of the squares of their shares of the kinetic energy.

| Mode | cm⁻¹ | THz | Symmetry | Allowed in | Atoms taking part | Kinetic energy and motion |
| --- | --- | --- | --- | --- | --- | --- |
| 1 | 42.8 | 1.28 | Bu | infrared | 11.6 | Re 50%, Th 39% |
| 2 | 43.6 | 1.31 | Bg | Raman | 14.4 | Th 52%, Re 34% |
| 3 | 45.9 | 1.38 | Au | infrared | 14.3 | Re 51%, Th 35% |
| 4 | 47.4 | 1.42 | Ag | Raman | 13.2 | Re 49%, Th 35%, Mn 17% |
| 5 | 58.4 | 1.75 | Ag | Raman | 6.5 | Th 59%, Re 39% |
| 6 | 63.9 | 1.92 | Au | infrared | 3.8 | Th 96% |
| 7 | 66.1 | 1.98 | Ag | Raman | 4.6 | Re 68%, Th 29% |
| 8 | 67.5 | 2.02 | Bu | infrared | 7.7 | Th 77%, Re 21% |
| 9 | 69.3 | 2.08 | Ag | Raman | 4.9 | Th 90% |
| 10 | 70.3 | 2.11 | Bg | Raman | 4.1 | Re 70%, Th 30% |
| 11 | 78.6 | 2.36 | Bg | Raman | 12.7 | Re 50%, Th 31%, Mn 19% |
| 12 | 79.0 | 2.37 | Bu | infrared | 16.1 | Th 51%, Re 34%, Mn 15% |
| 13 | 79.5 | 2.38 | Bu | infrared | 9.6 | Th 74%, Re 23% |
| 14 | 83.4 | 2.50 | Au | infrared | 9.9 | Re 57%, Th 37% |
| 15 | 83.5 | 2.50 | Bu | infrared | 16.9 | Re 62%, Th 31% |
| 16 | 85.0 | 2.55 | Ag | Raman | 17.0 | Re 66%, Th 27% |
| 17 | 85.1 | 2.55 | Bu | infrared | 10.6 | Th 50%, Re 41% |
| 18 | 86.0 | 2.58 | Bg | Raman | 3.6 | Th 87% |
| 19 | 86.0 | 2.58 | Au | infrared | 11.9 | Re 80% |
| 20 | 88.3 | 2.65 | Ag | Raman | 9.5 | Re 46%, Th 45% |
| 21 | 90.7 | 2.72 | Ag | Raman | 12.5 | Re 62%, Th 31% |
| 22 | 92.4 | 2.77 | Bg | Raman | 10.5 | Re 84% |
| 23 | 93.6 | 2.81 | Ag | Raman | 14.4 | Th 49%, Re 43% |
| 24 | 94.4 | 2.83 | Bu | infrared | 11.6 | Re 67%, Th 26% |
| 25 | 95.6 | 2.87 | Au | infrared | 8.6 | Re 78% |
| 26 | 96.9 | 2.90 | Au | infrared | 8.4 | Re 69%, Th 29% |
| 27 | 99.2 | 2.97 | Ag | Raman | 17.5 | Re 57%, Th 36% |
| 28 | 100.2 | 3.00 | Bg | Raman | 10.4 | Re 54%, Th 42% |
| 29 | 101.7 | 3.05 | Bu | infrared | 10.3 | Re 70%, Th 28% |
| 30 | 102.8 | 3.08 | Bu | infrared | 11.4 | Re 70%, Th 26% |
| 31 | 103.4 | 3.10 | Au | infrared | 8.7 | Re 77%, Mn 17% |
| 32 | 103.6 | 3.11 | Ag | Raman | 6.7 | Re 90% |
| 33 | 105.0 | 3.15 | Bg | Raman | 7.2 | Re 82% |
| 34 | 108.6 | 3.26 | Ag | Raman | 12.7 | Re 57%, Th 40% |
| 35 | 109.0 | 3.27 | Bu | infrared | 7.9 | Re 82% |
| 36 | 110.2 | 3.31 | Bg | Raman | 6.4 | Re 95% |
| 37 | 112.0 | 3.36 | Bu | infrared | 15.6 | Re 62%, Th 33% |
| 38 | 112.7 | 3.38 | Ag | Raman | 12.6 | Re 57%, Th 38% |
| 39 | 113.4 | 3.40 | Ag | Raman | 12.8 | Re 55%, Th 40% |
| 40 | 117.2 | 3.51 | Bu | infrared | 13.4 | Re 48%, Th 47% |
| 41 | 119.4 | 3.58 | Ag | Raman | 6.8 | Re 91% |
| 42 | 121.0 | 3.63 | Au | infrared | 6.8 | Re 50%, Th 39% |
| 43 | 121.0 | 3.63 | Bg | Raman | 6.9 | Re 53%, Th 37% |
| 44 | 123.2 | 3.69 | Bu | infrared | 5.0 | Re 79% |
| 45 | 124.9 | 3.74 | Ag | Raman | 7.7 | Re 71%, Th 24% |
| 46 | 135.7 | 4.07 | Ag | Raman | 8.0 | Re 88% |
| 47 | 137.1 | 4.11 | Bu | infrared | 7.3 | Re 80% |
| 48 | 139.8 | 4.19 | Ag | Raman | 15.4 | Re 82% |
| 49 | 140.8 | 4.22 | Bu | infrared | 7.9 | Re 84%, Mn 16% |
| 50 | 145.3 | 4.35 | Bu | infrared | 22.4 | Re 46%, Mn 40% |
| 51 | 148.0 | 4.44 | Au | infrared | 15.0 | Mn 79%, Re 19% |
| 52 | 148.0 | 4.44 | Bg | Raman | 10.6 | Mn 75%, Re 23% |
| 53 | 148.5 | 4.45 | Ag | Raman | 10.5 | Re 71%, Mn 16% |
| 54 | 148.9 | 4.46 | Bu | infrared | 10.2 | Re 80%, Mn 16% |
| 55 | 149.7 | 4.49 | Au | infrared | 10.7 | Mn 93% |
| 56 | 150.1 | 4.50 | Bg | Raman | 6.4 | Mn 97% |
| 57 | 154.1 | 4.62 | Ag | Raman | 17.8 | Mn 61%, Re 35% |
| 58 | 159.0 | 4.77 | Bu | infrared | 21.7 | Mn 66%, Re 34% |
| 59 | 159.2 | 4.77 | Au | infrared | 13.3 | Mn 98% |
| 60 | 161.5 | 4.84 | Au | infrared | 16.3 | Mn 80%, Re 20% |
| 61 | 162.6 | 4.87 | Bg | Raman | 7.2 | Mn 87% |
| 62 | 166.2 | 4.98 | Ag | Raman | 20.8 | Mn 75%, Re 22% |
| 63 | 167.7 | 5.03 | Au | infrared | 14.1 | Mn 87% |
| 64 | 169.5 | 5.08 | Bg | Raman | 15.3 | Mn 86% |
| 65 | 171.7 | 5.15 | Bu | infrared | 9.6 | Mn 84% |
| 66 | 180.6 | 5.41 | Au | infrared | 10.9 | Mn 87% |
| 67 | 181.6 | 5.45 | Ag | Raman | 7.2 | Mn 92% |
| 68 | 184.9 | 5.54 | Bu | infrared | 12.8 | Mn 83%, Re 16% |
| 69 | 187.2 | 5.61 | Bu | infrared | 12.9 | Mn 93% |
| 70 | 198.1 | 5.94 | Bu | infrared | 7.1 | Mn 97% |
| 71 | 199.7 | 5.99 | Bg | Raman | 9.7 | Mn 97% |
| 72 | 201.8 | 6.05 | Ag | Raman | 6.8 | Mn 95% |
| 73 | 203.1 | 6.09 | Ag | Raman | 4.1 | Mn 90% |
| 74 | 205.9 | 6.17 | Bu | infrared | 7.6 | Mn 90% |
| 75 | 218.9 | 6.56 | Au | infrared | 6.3 | Mn 99% |
| 76 | 219.6 | 6.58 | Bg | Raman | 4.5 | Mn 96% |
| 77 | 220.0 | 6.59 | Bu | infrared | 7.7 | Mn 94% |
| 78 | 225.6 | 6.76 | Ag | Raman | 8.0 | Mn 92% |
| 79 | 228.4 | 6.85 | Bu | infrared | 6.4 | Mn 96% |
| 80 | 232.9 | 6.98 | Ag | Raman | 6.1 | Mn 95% |
| 81 | 242.8 | 7.28 | Bg | Raman | 7.1 | Mn 94% |
| 82 | 244.4 | 7.33 | Au | infrared | 6.8 | Mn 92% |
| 83 | 246.0 | 7.38 | Bg | Raman | 12.4 | Mn 96% |
| 84 | 246.1 | 7.38 | Au | infrared | 5.6 | Mn 97% |
| 85 | 253.0 | 7.58 | Bu | infrared | 5.3 | Mn 97% |
| 86 | 255.6 | 7.66 | Ag | Raman | 4.4 | Mn 94% |
| 87 | 256.8 | 7.70 | Au | infrared | 10.7 | Mn 98% |
| 88 | 264.8 | 7.94 | Bu | infrared | 14.3 | Mn 94% |
| 89 | 265.3 | 7.95 | Ag | Raman | 10.4 | Mn 95% |
| 90 | 268.2 | 8.04 | Bu | infrared | 7.4 | Mn 97% |
| 91 | 269.0 | 8.06 | Ag | Raman | 9.8 | Mn 98% |
| 92 | 269.3 | 8.07 | Bg | Raman | 8.6 | Mn 99% |
| 93 | 278.0 | 8.34 | Au | infrared | 9.3 | Mn 99% |
| 94 | 294.5 | 8.83 | Bu | infrared | 8.8 | Mn 99% |
| 95 | 299.6 | 8.98 | Ag | Raman | 4.6 | Mn 99% |
| 96 | 309.7 | 9.28 | Au | infrared | 12.6 | Mn 98% |
| 97 | 310.6 | 9.31 | Bg | Raman | 12.1 | Mn 98% |
| 98 | 314.0 | 9.41 | Bu | infrared | 7.0 | Mn 99% |
| 99 | 319.9 | 9.59 | Bu | infrared | 8.2 | Mn 99% |
| 100 | 335.3 | 10.05 | Ag | Raman | 12.2 | Mn 99% |
| 101 | 337.4 | 10.11 | Bu | infrared | 12.6 | Mn 99% |
| 102 | 395.6 | 11.86 | Ag | Raman | 7.8 | Mn 100% |
| 103 | 406.1 | 12.17 | Bu | infrared | 9.4 | Mn 100% |
| 104 | 420.0 | 12.59 | Ag | Raman | 9.0 | Mn 100% |
| 105 | 427.5 | 12.82 | Bu | infrared | 11.2 | Mn 100% |

The eigenvectors of the lowest and highest modes follow, weighted by mass and of unit length, with one partner of any degenerate set:

| Atom | 43 cm⁻¹ (Bu) | 44 cm⁻¹ (Bg) | 46 cm⁻¹ (Au) | 420 cm⁻¹ (Ag) | 427 cm⁻¹ (Bu) |
| --- | --- | --- | --- | --- | --- |
| Mn1 | 0.026 0.000 -0.025 | 0.000 0.120 0.000 | 0.000 -0.043 0.000 | 0.028 0.000 0.003 | -0.034 0.000 -0.002 |
| Mn2 | 0.026 0.000 -0.025 | 0.000 -0.120 0.000 | 0.000 -0.043 0.000 | -0.028 0.000 -0.003 | -0.034 0.000 -0.002 |
| Mn3 | 0.020 0.000 -0.080 | 0.013 -0.083 0.002 | -0.008 -0.081 -0.006 | 0.047 0.365 -0.126 | 0.063 0.332 -0.111 |
| Mn4 | 0.034 0.000 -0.077 | 0.000 -0.078 0.000 | 0.000 -0.098 0.000 | -0.078 0.000 0.222 | -0.052 0.000 0.226 |
| Mn5 | 0.027 0.000 -0.094 | 0.000 0.000 0.000 | 0.000 -0.112 0.000 | 0.000 0.000 0.000 | -0.168 0.000 -0.028 |
| Mn6 | 0.020 0.000 -0.080 | -0.013 -0.083 -0.002 | 0.008 -0.081 0.006 | 0.047 -0.365 -0.126 | 0.063 -0.332 -0.111 |
| Mn7 | -0.010 0.000 -0.024 | 0.000 0.125 0.000 | 0.000 -0.061 0.000 | -0.031 0.000 -0.003 | 0.027 0.000 0.003 |
| Mn8 | 0.028 0.001 -0.081 | -0.013 0.073 -0.002 | -0.001 -0.096 -0.002 | -0.042 -0.182 0.106 | 0.067 0.209 -0.100 |
| Mn9 | 0.016 0.000 -0.081 | 0.000 0.082 0.000 | 0.000 -0.091 0.000 | 0.055 0.000 -0.209 | -0.033 0.000 0.204 |
| Mn10 | 0.028 -0.001 -0.081 | 0.013 0.073 0.002 | 0.001 -0.096 0.002 | -0.042 0.182 0.106 | 0.067 -0.209 -0.100 |
| Mn11 | 0.028 0.001 -0.081 | 0.013 -0.073 0.002 | -0.001 -0.096 -0.002 | 0.042 0.182 -0.106 | 0.067 0.209 -0.100 |
| Mn12 | 0.016 0.000 -0.081 | 0.000 -0.082 0.000 | 0.000 -0.091 0.000 | -0.055 0.000 0.209 | -0.033 0.000 0.204 |
| Mn13 | 0.027 0.000 -0.085 | 0.000 0.000 0.000 | 0.000 -0.115 0.000 | 0.000 0.000 0.000 | -0.178 0.000 -0.032 |
| Mn14 | 0.028 -0.001 -0.081 | -0.013 -0.073 -0.002 | 0.001 -0.096 0.002 | 0.042 -0.182 -0.106 | 0.067 -0.209 -0.100 |
| Mn15 | -0.010 0.000 -0.024 | 0.000 -0.125 0.000 | 0.000 -0.061 0.000 | 0.031 0.000 0.003 | 0.027 0.000 0.003 |
| Mn16 | 0.020 0.000 -0.080 | -0.013 0.083 -0.002 | -0.008 -0.081 -0.006 | -0.047 -0.365 0.126 | 0.063 0.332 -0.111 |
| Mn17 | 0.034 0.000 -0.077 | 0.000 0.078 0.000 | 0.000 -0.098 0.000 | 0.078 0.000 -0.222 | -0.052 0.000 0.226 |
| Mn18 | 0.020 0.000 -0.080 | 0.013 0.083 0.002 | 0.008 -0.081 0.006 | -0.047 0.365 0.126 | 0.063 -0.332 -0.111 |
| Re1 | 0.049 0.000 -0.119 | 0.000 0.217 0.000 | 0.000 -0.117 0.000 | 0.000 0.000 -0.003 | 0.001 0.000 0.001 |
| Re2 | 0.058 0.000 -0.184 | 0.000 0.048 0.000 | 0.000 -0.222 0.000 | 0.022 0.000 -0.001 | -0.002 0.000 -0.003 |
| Re3 | 0.061 0.000 -0.090 | 0.000 -0.279 0.000 | 0.000 0.033 0.000 | 0.023 0.000 0.012 | 0.018 0.000 0.009 |
| Re4 | -0.055 0.000 0.369 | 0.000 -0.036 0.000 | 0.000 0.337 0.000 | 0.003 0.000 -0.003 | 0.003 0.000 -0.002 |
| Re5 | 0.058 0.000 -0.184 | 0.000 -0.048 0.000 | 0.000 -0.222 0.000 | -0.022 0.000 0.001 | -0.002 0.000 -0.003 |
| Re6 | 0.041 0.000 -0.112 | 0.000 -0.201 0.000 | 0.000 -0.160 0.000 | -0.005 0.000 0.002 | -0.001 0.000 0.000 |
| Re7 | -0.055 0.000 0.369 | 0.000 0.036 0.000 | 0.000 0.337 0.000 | -0.003 0.000 0.003 | 0.003 0.000 -0.002 |
| Re8 | 0.041 0.000 -0.112 | 0.000 0.201 0.000 | 0.000 -0.160 0.000 | 0.005 0.000 -0.002 | -0.001 0.000 0.000 |
| Re9 | 0.048 0.000 -0.172 | 0.000 0.049 0.000 | 0.000 -0.226 0.000 | 0.020 0.000 0.001 | -0.008 0.000 0.007 |
| Re10 | 0.061 0.000 -0.090 | 0.000 0.279 0.000 | 0.000 0.033 0.000 | -0.023 0.000 -0.012 | 0.018 0.000 0.009 |
| Re11 | 0.048 0.000 -0.172 | 0.000 -0.049 0.000 | 0.000 -0.226 0.000 | -0.020 0.000 -0.001 | -0.008 0.000 0.007 |
| Re12 | 0.049 0.000 -0.119 | 0.000 -0.217 0.000 | 0.000 -0.117 0.000 | 0.000 0.000 0.003 | 0.001 0.000 0.001 |
| Th1 | -0.117 0.000 0.332 | 0.000 0.295 0.000 | 0.000 0.342 0.000 | -0.001 0.000 0.000 | 0.000 0.000 0.000 |
| Th2 | -0.107 0.000 0.243 | 0.000 -0.245 0.000 | 0.000 0.195 0.000 | 0.000 0.000 0.001 | -0.001 0.000 0.000 |
| Th3 | -0.107 0.000 0.243 | 0.000 0.245 0.000 | 0.000 0.195 0.000 | 0.000 0.000 -0.001 | -0.001 0.000 0.000 |
| Th4 | -0.047 0.000 0.001 | 0.000 -0.336 0.000 | 0.000 0.150 0.000 | -0.007 0.000 -0.001 | -0.007 0.000 -0.002 |
| Th5 | -0.117 0.000 0.332 | 0.000 -0.295 0.000 | 0.000 0.342 0.000 | 0.001 0.000 0.000 | 0.000 0.000 0.000 |
| Th6 | -0.047 0.000 0.001 | 0.000 0.336 0.000 | 0.000 0.150 0.000 | 0.007 0.000 0.001 | -0.007 0.000 -0.002 |

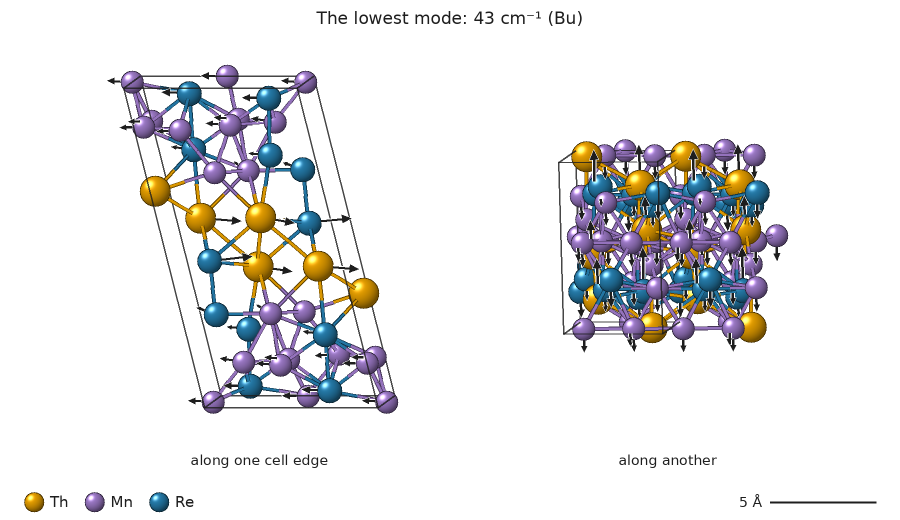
The lowest mode of ordering F1-1 (C2/m), at 43 cm⁻¹ (Bu). Its kinetic energy and motion: Re 50%, Th 39%. The arrows give the atoms' displacements, much enlarged and seen along two edges of the cell. Those under 15% of the largest are left out.

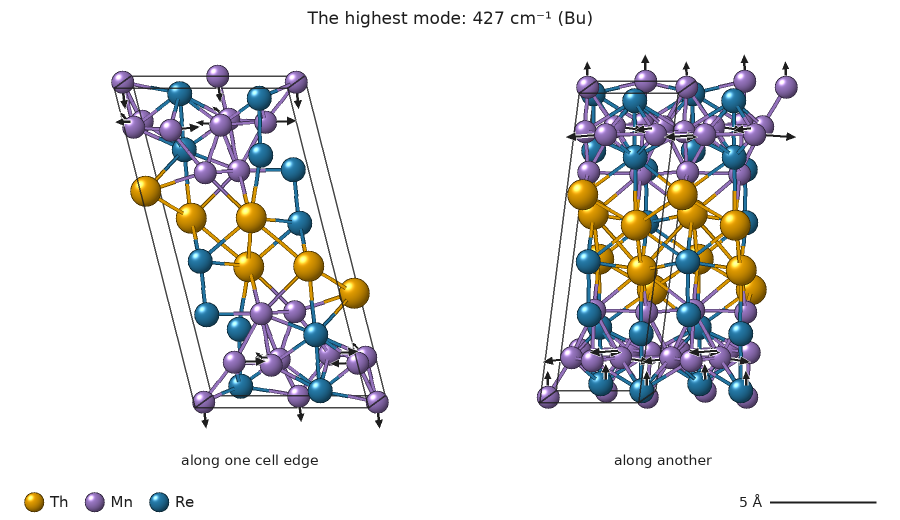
The highest mode of ordering F1-1 (C2/m), at 427 cm⁻¹ (Bu). Its kinetic energy and motion: Mn 100%. The arrows give the atoms' displacements, much enlarged and seen along two edges of the cell. Those under 15% of the largest are left out.

## Convergence and error bars

To test the settings, a mode was frozen in, by 0.03 Å for the atom that moves most, in both senses. The table has its normal coordinate Q in Å √amu, and the returned forces projected on it, in eV/(Å √amu). The frequency is 521.47 times the root of (F₋ − F₊)/2Q.

| Mode | k-mesh | Cutoff (eV) | Q | F₊ | F₋ | cm⁻¹ |
| --- | --- | --- | --- | --- | --- | --- |
| 43 cm⁻¹ (Bu) | 8×5×3 | 500 | 1.09757 | -0.007395 | 0.007395 | 42.81 |
| 43 cm⁻¹ (Bu) | 11×7×4 | 500 | 1.09757 | -0.007396 | 0.007396 | 42.81 |
| 43 cm⁻¹ (Bu) | 8×5×3 | 650 | 1.09757 | -0.007398 | 0.007398 | 42.81 |
| 427 cm⁻¹ (Bu) | 8×5×3 | 500 | 0.62462 | -0.418827 | 0.418827 | 427.01 |
| 427 cm⁻¹ (Bu) | 11×7×4 | 500 | 0.62462 | -0.418814 | 0.418814 | 427.01 |
| 427 cm⁻¹ (Bu) | 8×5×3 | 650 | 0.62462 | -0.418777 | 0.418777 | 426.99 |

So the mode at 43 cm⁻¹ (Bu) moves by 0.00 for the finer mesh, 0.01 for the higher cutoff, 0.01 for freezing the mode in place of single atoms and 0.04 for the noise in the force constants, which add in quadrature to ±0.1 cm⁻¹.

So the mode at 427 cm⁻¹ (Bu) moves by 0.01 for the finer mesh, 0.03 for the higher cutoff, 0.47 for freezing the mode in place of single atoms and 0.01 for the noise in the force constants, which add in quadrature to ±0.5 cm⁻¹.

The error bars are numerical, and rounded up. They leave out the functional's own error, which is usually the larger, and all effects of temperature.

## Against the learned potential

The search for structures calculated the same modes in its learned interatomic potential, PET-OMat (pet-omat-s v1.0.0), an open potential that learned PBE, and returned the frequencies in the last column.

| Place | DFT (cm⁻¹) | Potential (cm⁻¹) |
| --- | --- | --- |
| 1 | 43 | 36 |
| 2 | 44 | 37 |
| 3 | 46 | 44 |
| 4 | 47 | 47 |
| 5 | 58 | 58 |
| 6 | 64 | 59 |
| 7 | 66 | 62 |
| 8 | 68 | 65 |
| 9 | 69 | 67 |
| 10 | 70 | 72 |
| 11 | 79 | 74 |
| 12 | 79 | 75 |
| 13 | 80 | 76 |
| 14 | 83 | 79 |
| 15 | 84 | 79 |
| 16 | 85 | 80 |
| 17 | 85 | 80 |
| 18 | 86 | 83 |
| 19 | 86 | 84 |
| 20 | 88 | 87 |
| 21 | 91 | 89 |
| 22 | 92 | 89 |
| 23 | 94 | 89 |
| 24 | 94 | 93 |
| 25 | 96 | 95 |
| 26 | 97 | 96 |
| 27 | 99 | 98 |
| 28 | 100 | 98 |
| 29 | 102 | 100 |
| 30 | 103 | 101 |
| 31 | 103 | 104 |
| 32 | 104 | 106 |
| 33 | 105 | 106 |
| 34 | 109 | 110 |
| 35 | 109 | 113 |
| 36 | 110 | 114 |
| 37 | 112 | 115 |
| 38 | 113 | 115 |
| 39 | 113 | 119 |
| 40 | 117 | 119 |
| 41 | 119 | 123 |
| 42 | 121 | 124 |
| 43 | 121 | 127 |
| 44 | 123 | 127 |
| 45 | 125 | 129 |
| 46 | 136 | 129 |
| 47 | 137 | 131 |
| 48 | 140 | 133 |
| 49 | 141 | 137 |
| 50 | 145 | 138 |
| 51 | 148 | 139 |
| 52 | 148 | 139 |
| 53 | 149 | 141 |
| 54 | 149 | 142 |
| 55 | 150 | 144 |
| 56 | 150 | 145 |
| 57 | 154 | 146 |
| 58 | 159 | 147 |
| 59 | 159 | 148 |
| 60 | 161 | 149 |
| 61 | 163 | 151 |
| 62 | 166 | 152 |
| 63 | 168 | 153 |
| 64 | 170 | 153 |
| 65 | 172 | 161 |
| 66 | 181 | 164 |
| 67 | 182 | 165 |
| 68 | 185 | 168 |
| 69 | 187 | 176 |
| 70 | 198 | 178 |
| 71 | 200 | 180 |
| 72 | 202 | 185 |
| 73 | 203 | 187 |
| 74 | 206 | 189 |
| 75 | 219 | 211 |
| 76 | 220 | 216 |
| 77 | 220 | 218 |
| 78 | 226 | 220 |
| 79 | 228 | 227 |
| 80 | 233 | 228 |
| 81 | 243 | 237 |
| 82 | 244 | 238 |
| 83 | 246 | 241 |
| 84 | 246 | 242 |
| 85 | 253 | 245 |
| 86 | 256 | 251 |
| 87 | 257 | 255 |
| 88 | 265 | 260 |
| 89 | 265 | 262 |
| 90 | 268 | 263 |
| 91 | 269 | 264 |
| 92 | 269 | 265 |
| 93 | 278 | 270 |
| 94 | 294 | 271 |
| 95 | 300 | 277 |
| 96 | 310 | 279 |
| 97 | 311 | 281 |
| 98 | 314 | 282 |
| 99 | 320 | 284 |
| 100 | 335 | 291 |
| 101 | 337 | 299 |
| 102 | 396 | 314 |
| 103 | 406 | 317 |
| 104 | 420 | 343 |
| 105 | 427 | 347 |

Paired in order of frequency, the learned potential's 105 optical modes differ from DFT's by 20 cm⁻¹ in root mean square, and by 90 at most. Above 100 cm⁻¹ the potential is 3.5% lower at the median. Its lowest is 36 cm⁻¹ and its highest 347. Each method is on its own relaxed cell.

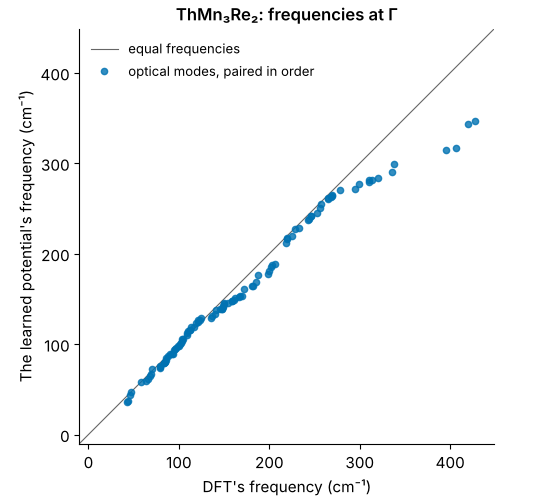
The optical frequencies at Γ of ordering F1-1 (C2/m), in the learned potential against DFT, paired in order of frequency and not by symmetry. An imaginary frequency is drawn as negative.

```
Our DFT code, r²SCAN+rVV10 with spin, a relaxation of the cell and the atoms: 36 atoms (C2/m at rest), 8×5×3 k-points, 500 eV, 30 s on one NVIDIA H100 GPU
Our DFT code, r²SCAN+rVV10 with spin, the forces and stress at rest: 36 atoms (C2/m at rest), 8×5×3 k-points, 500 eV, 10 s on one NVIDIA H100 GPU
Our DFT code, r²SCAN+rVV10 with spin, the forces of a displaced cell: 36 atoms (C2/m at rest), 8×5×3 k-points, 500 eV, 15 s (median of 68 runs) on one NVIDIA H100 GPU
Our DFT code, r²SCAN+rVV10 with spin, the forces of a frozen mode: 36 atoms (C2/m at rest), 8×5×3 k-points, 500 eV, 15 s (median of 4 runs) on one NVIDIA H100 GPU
Our DFT code, r²SCAN+rVV10 with spin, the forces of a frozen mode: 36 atoms (C2/m at rest), 11×7×4 k-points, 500 eV, 31 s (median of 4 runs) on one NVIDIA H100 GPU
Our DFT code, r²SCAN+rVV10 with spin, the forces of a frozen mode: 36 atoms (C2/m at rest), 8×5×3 k-points, 650 eV, 18 s (median of 4 runs) on one NVIDIA H100 GPU
```

## Limits

Only Γ was calculated, so these modes say nothing of distortions that enlarge the cell. They are harmonic, at 0 K.
